# Photoelasticity: KRbTlP3O9, polymorph F1

The nominal charges in KRbTlP3O9 are K +1, Rb +1, Tl +1, P +5 and O -2.

## Ordering F1-1250 (P1)

It stands for 39% of the polymorph at 300 K. Its modes are its own, so what follows isn't averaged with other orderings.

The modes are from r²SCAN+rVV10, and the response to a field from r²SCAN, in our DFT code.

A strain changes the refractive indices. The photoelastic tensor p is the slope of the inverse of ε∞ against the strain.

The relaxed cell was strained in each of the six ways, in both senses, with the atoms held at their fractional places. The stress in GPa, positive in tension, and the forces in eV/Å are from r²SCAN+rVV10 on a mesh of 4×3×3 k-points. ε∞ is from r²SCAN on a mesh of 3×2×2. Shears are engineering strains, and tensors are listed as xx, yy, zz, yz, xz and xy. Our DFT code returned:

```
strain xx +1%
stress 2.5973 0.4559 0.5686 -0.0432 0.0912 0.0846
ε∞ 2.635701 2.635361 2.652606 0.009138 0.006790 0.000647
K1 -0.00134 -0.00234 -0.00097
K2 -0.00584 0.00862 -0.01354
K3 0.00458 -0.00989 0.01300
K4 0.00502 -0.00800 0.01479
Tl1 -0.00326 -0.00815 0.02306
Tl2 0.00305 -0.00424 -0.00286
Tl3 -0.00187 -0.00880 -0.00029
Tl4 0.00071 0.00677 -0.02596
Rb1 0.00151 0.00980 -0.00410
Rb2 -0.00338 -0.01339 0.00290
Rb3 -0.00651 0.01415 -0.01518
Rb4 0.00399 -0.01204 0.00151
P1 0.14042 -0.17145 0.09886
P2 -0.40740 -0.19026 -0.10839
P3 -0.12161 0.15150 -0.12148
P4 0.39601 0.16597 0.09005
P5 0.11283 -0.15606 0.12236
P6 -0.40719 -0.19488 -0.13590
P7 -0.12905 0.15860 -0.11484
P8 0.40074 0.18566 0.08619
P9 0.11276 -0.17353 0.11695
P10 -0.42231 -0.16762 -0.06951
P11 -0.11039 0.18393 -0.10020
P12 0.42873 0.18585 0.06122
O1 -0.28840 0.01356 -0.04269
O2 -0.12897 0.04216 0.04444
O3 0.28643 -0.01028 0.05999
O4 0.11973 -0.02760 -0.03244
O5 0.14878 0.15640 0.00889
O6 0.77292 0.09238 0.00860
O7 -0.17980 -0.17174 0.00007
O8 -0.74431 -0.06317 -0.00171
O9 0.03853 -0.01098 0.02025
O10 -0.19826 0.04795 0.16115
O11 -0.03217 0.00944 -0.01669
O12 0.17626 -0.05183 -0.15567
O13 -0.26671 0.00678 -0.06038
O14 -0.11961 0.04166 0.04150
O15 0.27496 -0.00556 0.05325
O16 0.13880 -0.04231 -0.05004
O17 0.17513 0.16227 0.00133
O18 0.76182 0.11072 0.02121
O19 -0.14943 -0.15302 -0.00093
O20 -0.74748 -0.08528 0.02018
O21 0.02989 -0.00832 0.01600
O22 -0.19682 0.04297 0.16695
O23 -0.03786 0.00492 -0.01863
O24 0.16704 -0.03344 -0.15355
O25 -0.27461 0.01530 -0.05154
O26 -0.11778 0.02914 0.03361
O27 0.28414 -0.01732 0.04093
O28 0.12202 -0.03836 -0.04633
O29 0.16336 0.15853 0.00493
O30 0.76188 0.07409 -0.00863
O31 -0.14418 -0.15310 -0.00556
O32 -0.77712 -0.08983 0.02967
O33 0.02948 -0.01367 0.01219
O34 -0.16596 0.04830 0.14824
O35 -0.03726 0.01326 -0.01953
O36 0.16541 -0.04419 -0.14674

strain xx -1%
stress -2.8043 -0.4795 -0.6014 0.0481 -0.1129 -0.0929
ε∞ 2.637717 2.649011 2.665514 0.007783 0.005416 0.004224
K1 0.00285 0.00406 0.00062
K2 0.00803 -0.00943 0.01490
K3 -0.00575 0.01060 -0.01517
K4 -0.00661 0.00983 -0.01630
Tl1 0.00229 0.00986 -0.02434
Tl2 -0.00542 0.00210 0.00464
Tl3 0.00067 0.00714 0.00200
Tl4 0.00087 -0.00700 0.02705
Rb1 -0.00205 -0.01204 0.00636
Rb2 0.00520 0.01590 -0.00360
Rb3 0.00885 -0.01540 0.01672
Rb4 -0.00315 0.01443 -0.00364
P1 -0.17074 0.18134 -0.11078
P2 0.47169 0.20176 0.11380
P3 0.15161 -0.15749 0.13158
P4 -0.45889 -0.17520 -0.08992
P5 -0.14327 0.16449 -0.13531
P6 0.46932 0.20793 0.14220
P7 0.16092 -0.16518 0.12449
P8 -0.46196 -0.19928 -0.08510
P9 -0.14429 0.18344 -0.12653
P10 0.48693 0.17952 0.06820
P11 0.14072 -0.19054 0.11058
P12 -0.49248 -0.19681 -0.05971
O1 0.32148 -0.01941 0.05037
O2 0.13193 -0.04361 -0.04394
O3 -0.31607 0.01233 -0.06760
O4 -0.12084 0.03035 0.03363
O5 -0.15011 -0.16005 -0.00878
O6 -0.84299 -0.10418 -0.00774
O7 0.18248 0.17767 0.00087
O8 0.81292 0.07274 -0.00099
O9 -0.04059 0.00947 -0.01730
O10 0.20293 -0.04894 -0.16705
O11 0.03114 -0.00768 0.01371
O12 -0.17828 0.05194 0.15817
O13 0.29575 -0.01140 0.07155
O14 0.12093 -0.04117 -0.04022
O15 -0.30502 0.00978 -0.06188
O16 -0.14238 0.04320 0.05123
O17 -0.17753 -0.16838 -0.00192
O18 -0.83197 -0.12401 -0.02204
O19 0.14967 0.15500 0.00056
O20 0.81775 0.09809 -0.02413
O21 -0.02906 0.00695 -0.01453
O22 0.20003 -0.04502 -0.17463
O23 0.03696 -0.00487 0.01626
O24 -0.16926 0.03415 0.15727
O25 0.30634 -0.01882 0.05866
O26 0.11848 -0.03575 -0.03670
O27 -0.32005 0.02270 -0.05014
O28 -0.12301 0.04151 0.04769
O29 -0.16538 -0.16165 -0.00586
O30 -0.83255 -0.08420 0.01175
O31 0.14551 0.15334 0.00626
O32 0.84752 0.10035 -0.03437
O33 -0.02844 0.01192 -0.01108
O34 0.16692 -0.04804 -0.15034
O35 0.03710 -0.01281 0.02005
O36 -0.16763 0.04445 0.15043

strain yy +1%
stress 0.4542 2.2306 0.7697 0.1114 0.0182 0.3927
ε∞ 2.628219 2.642136 2.651358 0.008263 0.006239 0.001365
K1 -0.00049 0.01043 0.00913
K2 0.00214 -0.00525 0.00839
K3 -0.00221 0.00173 -0.00826
K4 -0.00261 0.00928 -0.00967
Tl1 0.00350 0.00098 -0.00510
Tl2 0.00157 -0.00818 -0.02032
Tl3 0.00356 -0.00394 -0.02051
Tl4 -0.00412 -0.00652 0.00362
Rb1 -0.00106 -0.01396 -0.00860
Rb2 0.00091 0.01390 0.00989
Rb3 0.00620 -0.01211 0.00708
Rb4 -0.00121 0.01339 0.00706
P1 -0.24343 -0.14756 -0.07906
P2 0.06395 0.19848 0.13535
P3 0.25960 0.19591 0.06857
P4 -0.05654 -0.18541 -0.13135
P5 -0.24520 -0.17855 -0.09367
P6 0.05529 0.17570 0.14756
P7 0.24640 0.18919 0.07207
P8 -0.04672 -0.18168 -0.15441
P9 -0.24442 -0.14340 -0.06712
P10 0.07964 0.19868 0.12932
P11 0.25124 0.15626 0.05873
P12 -0.06848 -0.20372 -0.12543
O1 0.03214 -0.10984 0.06389
O2 -0.07052 -0.22852 -0.02436
O3 -0.03706 0.12873 -0.07802
O4 0.06840 0.22812 0.02174
O5 0.23571 0.57019 0.01466
O6 0.02931 0.02549 0.01057
O7 -0.25903 -0.51960 0.00634
O8 -0.03238 -0.02482 -0.01104
O9 -0.00192 -0.21567 0.18818
O10 -0.00376 0.04983 0.03800
O11 0.01826 0.18558 -0.17644
O12 0.00649 -0.05893 -0.04706
O13 0.02972 -0.12721 0.07294
O14 -0.06488 -0.21872 -0.02855
O15 -0.03045 0.12708 -0.07053
O16 0.06791 0.22398 0.03124
O17 0.25353 0.50998 0.01146
O18 0.03190 0.03509 0.01314
O19 -0.25409 -0.55883 0.00030
O20 -0.03537 -0.02866 -0.00890
O21 -0.02305 -0.20829 0.18703
O22 -0.00095 0.04244 0.02987
O23 0.00705 0.19664 -0.18197
O24 -0.01120 -0.04067 -0.03181
O25 0.03575 -0.12396 0.07393
O26 -0.08097 -0.23130 -0.01415
O27 -0.03201 0.11044 -0.06731
O28 0.07432 0.22969 0.01652
O29 0.24603 0.53739 0.01470
O30 0.02329 0.02195 0.00815
O31 -0.23167 -0.57685 -0.00015
O32 -0.02623 -0.02339 -0.00387
O33 -0.02023 -0.19387 0.18153
O34 -0.00521 0.05746 0.04454
O35 0.00498 0.19505 -0.17589
O36 -0.00126 -0.05964 -0.04195

strain yy -1%
stress -0.4814 -2.3770 -0.8198 -0.1324 -0.0226 -0.4395
ε∞ 2.644889 2.642554 2.666765 0.008719 0.005906 0.003494
K1 0.00058 -0.01252 -0.00961
K2 -0.00252 0.00649 -0.00814
K3 0.00371 -0.00282 0.00714
K4 0.00348 -0.00980 0.00917
Tl1 -0.00218 -0.00128 0.00483
Tl2 -0.00193 0.00945 0.02194
Tl3 -0.00354 0.00518 0.02255
Tl4 0.00324 0.00862 -0.00346
Rb1 0.00227 0.01605 0.01090
Rb2 -0.00110 -0.01599 -0.01044
Rb3 -0.00722 0.01379 -0.00662
Rb4 0.00081 -0.01546 -0.00921
P1 0.26893 0.17548 0.08070
P2 -0.07372 -0.22970 -0.14917
P3 -0.28361 -0.22504 -0.07190
P4 0.06724 0.21497 0.14867
P5 0.26690 0.21105 0.09703
P6 -0.06536 -0.20452 -0.16457
P7 -0.26900 -0.22079 -0.07622
P8 0.05813 0.20802 0.17217
P9 0.26546 0.16812 0.07066
P10 -0.09172 -0.22664 -0.14509
P11 -0.27470 -0.17758 -0.05940
P12 0.08059 0.23578 0.13931
O1 -0.03753 0.11384 -0.06845
O2 0.07727 0.25955 0.03241
O3 0.04402 -0.13696 0.08601
O4 -0.07367 -0.25689 -0.02770
O5 -0.25878 -0.60735 -0.01479
O6 -0.02569 -0.02397 -0.00902
O7 0.28207 0.55072 -0.00674
O8 0.02893 0.02347 0.00897
O9 0.00070 0.21894 -0.19267
O10 0.00507 -0.04920 -0.03758
O11 -0.02037 -0.18698 0.18050
O12 -0.00665 0.05769 0.04412
O13 -0.03457 0.13224 -0.07729
O14 0.06933 0.25043 0.03831
O15 0.03636 -0.13241 0.07625
O16 -0.07493 -0.25427 -0.03832
O17 -0.27615 -0.54180 -0.01150
O18 -0.03059 -0.03297 -0.01185
O19 0.27668 0.59257 -0.00141
O20 0.03421 0.02837 0.00734
O21 0.02524 0.21118 -0.19344
O22 0.00152 -0.04253 -0.03011
O23 -0.00862 -0.20042 0.18661
O24 0.01105 0.04024 0.02991
O25 -0.04052 0.13200 -0.08107
O26 0.08738 0.25655 0.01686
O27 0.03366 -0.11568 0.07071
O28 -0.08045 -0.25951 -0.02173
O29 -0.26898 -0.57038 -0.01537
O30 -0.02029 -0.02084 -0.00732
O31 0.25469 0.61189 0.00023
O32 0.02246 0.02116 0.00256
O33 0.02259 0.19549 -0.18785
O34 0.00455 -0.05583 -0.04159
O35 -0.00609 -0.19830 0.18285
O36 0.00140 0.05909 0.04090

strain zz +1%
stress 0.5688 0.7675 2.2823 -0.2248 -0.3358 -0.2449
ε∞ 2.629659 2.636097 2.657155 0.009657 0.008024 0.001191
K1 -0.00745 -0.00675 0.00748
K2 0.00930 0.00356 -0.00148
K3 -0.00733 -0.00554 0.00535
K4 -0.00955 -0.00326 0.00736
Tl1 -0.01215 -0.00666 0.00146
Tl2 0.01136 0.00342 -0.00306
Tl3 0.01511 0.00451 -0.00284
Tl4 0.01238 0.00713 -0.00549
Rb1 0.00610 0.00412 0.00056
Rb2 -0.00476 -0.00466 0.00464
Rb3 0.01058 0.00443 -0.00209
Rb4 -0.00598 -0.00880 0.00369
P1 0.00470 0.27414 -0.18529
P2 0.26896 -0.07670 -0.19980
P3 -0.03946 -0.27198 0.22497
P4 -0.26103 0.09329 0.20013
P5 0.04687 0.28031 -0.20294
P6 0.27482 -0.06141 -0.18347
P7 -0.02325 -0.28384 0.20940
P8 -0.26832 0.06201 0.23390
P9 0.02826 0.26860 -0.22373
P10 0.25026 -0.09390 -0.23347
P11 -0.02511 -0.28400 0.20128
P12 -0.26575 0.08990 0.24059
O1 0.01590 -0.05024 0.18374
O2 -0.05125 0.02154 0.16234
O3 0.00076 0.05720 -0.16490
O4 0.04468 -0.03045 -0.19069
O5 -0.02698 0.02740 0.01501
O6 0.01878 -0.02958 0.01498
O7 0.02007 -0.02846 -0.00862
O8 -0.02242 0.03698 -0.01505
O9 -0.00359 -0.26046 0.45815
O10 -0.25359 0.08024 0.46670
O11 0.03078 0.25854 -0.49986
O12 0.24909 -0.08921 -0.48645
O13 0.00052 -0.06076 0.17616
O14 -0.05091 0.02345 0.17028
O15 -0.00206 0.05482 -0.17144
O16 0.05336 -0.01654 -0.15330
O17 -0.01651 0.03189 0.01519
O18 0.01742 -0.02894 0.01975
O19 0.02261 -0.02725 -0.01312
O20 -0.01758 0.03356 -0.00726
O21 -0.03506 -0.26478 0.48263
O22 -0.26168 0.06159 0.45791
O23 0.01463 0.26554 -0.49450
O24 0.24365 -0.06544 -0.51923
O25 0.00940 -0.05261 0.16324
O26 -0.04302 0.03389 0.18780
O27 -0.00817 0.05372 -0.18028
O28 0.04758 -0.02940 -0.17975
O29 -0.01763 0.03524 0.01546
O30 0.02304 -0.03271 0.01643
O31 0.03044 -0.02811 -0.01676
O32 -0.01551 0.03292 -0.01247
O33 -0.03443 -0.26142 0.49074
O34 -0.24304 0.09208 0.50204
O35 0.01443 0.26142 -0.47490
O36 0.23778 -0.09359 -0.50716

strain zz -1%
stress -0.6014 -0.8223 -2.4265 0.2510 0.3720 0.2679
ε∞ 2.643420 2.648289 2.661310 0.007229 0.004041 0.003661
K1 0.00913 0.00783 -0.00860
K2 -0.01018 -0.00415 0.00250
K3 0.00907 0.00618 -0.00778
K4 0.01107 0.00499 -0.00935
Tl1 0.01339 0.00831 -0.00220
Tl2 -0.01358 -0.00441 0.00470
Tl3 -0.01693 -0.00534 0.00474
Tl4 -0.01354 -0.00756 0.00628
Rb1 -0.00666 -0.00473 0.00130
Rb2 0.00638 0.00530 -0.00536
Rb3 -0.01172 -0.00552 0.00318
Rb4 0.00713 0.00984 -0.00590
P1 0.00296 -0.30135 0.19466
P2 -0.29512 0.08866 0.21306
P3 0.03761 0.30092 -0.24481
P4 0.28804 -0.10770 -0.21071
P5 -0.04645 -0.30604 0.21727
P6 -0.30129 0.07222 0.19420
P7 0.02041 0.31307 -0.22665
P8 0.29786 -0.07495 -0.25215
P9 -0.02770 -0.29635 0.24154
P10 -0.27711 0.11064 0.24860
P11 0.02139 0.31668 -0.21520
P12 0.29485 -0.10360 -0.25810
O1 -0.02371 0.05728 -0.19973
O2 0.05763 -0.02728 -0.17366
O3 0.00669 -0.06774 0.18254
O4 -0.04936 0.03968 0.20788
O5 0.02931 -0.02570 -0.01645
O6 -0.01464 0.03053 -0.01619
O7 -0.02185 0.02742 0.01151
O8 0.01827 -0.03837 0.01574
O9 0.00386 0.28092 -0.48258
O10 0.27611 -0.08479 -0.49374
O11 -0.03581 -0.27975 0.52885
O12 -0.27031 0.09395 0.51304
O13 -0.00700 0.06866 -0.19242
O14 0.05589 -0.02775 -0.18277
O15 0.00947 -0.06255 0.18826
O16 -0.06040 0.02103 0.16658
O17 0.01852 -0.03137 -0.01777
O18 -0.01539 0.03087 -0.02110
O19 -0.02579 0.02355 0.01497
O20 0.01544 -0.03428 0.00877
O21 0.04005 0.28585 -0.51031
O22 0.28400 -0.06585 -0.48527
O23 -0.01800 -0.28838 0.52289
O24 -0.26703 0.07002 0.55165
O25 -0.01513 0.06204 -0.17894
O26 0.04721 -0.04702 -0.20581
O27 0.01129 -0.06221 0.19476
O28 -0.05255 0.03797 0.19442
O29 0.01935 -0.03255 -0.01828
O30 -0.01943 0.03360 -0.01910
O31 -0.03299 0.02304 0.01979
O32 0.01077 -0.03479 0.01503
O33 0.03994 0.28233 -0.52066
O34 0.26372 -0.09711 -0.53094
O35 -0.01785 -0.28364 0.50502
O36 -0.25926 0.09943 0.53876

strain yz +2%
stress -0.1029 0.1940 -0.5402 2.0252 -0.5183 0.0344
ε∞ 2.635270 2.639904 2.658849 0.015798 0.004690 0.002621
K1 0.01398 0.00581 -0.02158
K2 -0.01929 0.00589 -0.00833
K3 0.01657 -0.00621 0.00456
K4 0.02195 -0.00476 0.00707
Tl1 0.01459 -0.00062 0.01536
Tl2 -0.01418 -0.01404 0.02336
Tl3 -0.01511 -0.01464 0.02264
Tl4 -0.01681 -0.00038 -0.01753
Rb1 -0.02236 -0.01266 0.01559
Rb2 0.02213 0.00673 -0.02014
Rb3 -0.02292 0.00520 -0.00998
Rb4 0.02478 0.00604 -0.02423
P1 -0.15834 -0.14295 0.70439
P2 0.00058 0.29034 -0.27470
P3 0.21145 0.14284 -0.70179
P4 -0.01442 -0.28710 0.32624
P5 -0.22392 -0.18715 0.70337
P6 -0.02492 0.32020 -0.25680
P7 0.17826 0.15145 -0.71447
P8 0.03843 -0.32513 0.26331
P9 -0.20170 -0.13647 0.71557
P10 0.04298 0.27984 -0.32596
P11 0.16861 0.10241 -0.69967
P12 -0.01632 -0.24748 0.32493
O1 -0.09967 0.16890 -0.22271
O2 -0.12161 0.07753 0.07814
O3 0.09255 -0.19202 0.25017
O4 0.10896 -0.09373 -0.08372
O5 0.02026 0.05289 0.12282
O6 -0.02052 0.02198 -0.00570
O7 0.00401 0.00149 -0.12164
O8 0.01880 -0.01477 0.00488
O9 0.00241 0.51907 -0.63249
O10 -0.12231 0.14949 0.17998
O11 -0.04070 -0.49992 0.64763
O12 0.13550 -0.16463 -0.22569
O13 -0.09609 0.18741 -0.25952
O14 -0.12312 0.06541 0.08053
O15 0.09726 -0.18401 0.24464
O16 0.11950 -0.05986 -0.06586
O17 0.00631 0.02367 0.11940
O18 -0.00943 0.02962 -0.00101
O19 -0.00645 -0.02265 -0.12012
O20 0.01781 -0.02289 0.00034
O21 0.05032 0.51926 -0.65262
O22 -0.09942 0.13772 0.15638
O23 -0.01511 -0.51138 0.65387
O24 0.08921 -0.14038 -0.16427
O25 -0.10489 0.19226 -0.23539
O26 -0.11047 0.10286 0.09005
O27 0.08296 -0.17757 0.22272
O28 0.10982 -0.11577 -0.09654
O29 0.01193 0.02705 0.11950
O30 -0.03367 0.01115 -0.00635
O31 -0.00983 -0.02585 -0.12367
O32 0.02459 -0.00920 0.00947
O33 0.04988 0.50646 -0.65693
O34 -0.13834 0.16985 0.24102
O35 -0.02092 -0.50036 0.62982
O36 0.12652 -0.16627 -0.22837

strain yz -2%
stress 0.0796 -0.2927 0.4116 -2.0029 0.5215 -0.0172
ε∞ 2.638193 2.645244 2.660107 0.001269 0.007429 0.002222
K1 -0.01283 -0.00516 0.02380
K2 0.01941 -0.00435 0.00458
K3 -0.01570 0.00464 -0.00205
K4 -0.02153 0.00402 -0.00340
Tl1 -0.01372 0.00004 -0.01223
Tl2 0.01266 0.01375 -0.02393
Tl3 0.01386 0.01445 -0.02241
Tl4 0.01624 0.00271 0.01455
Rb1 0.02228 0.01271 -0.01764
Rb2 -0.02124 -0.00632 0.02350
Rb3 0.02293 -0.00334 0.00579
Rb4 -0.02408 -0.00521 0.02636
P1 0.16686 0.08279 -0.67302
P2 -0.01939 -0.29573 0.25122
P3 -0.21534 -0.08676 0.66651
P4 0.03587 0.29016 -0.29851
P5 0.22523 0.13095 -0.66852
P6 0.00539 -0.32594 0.22666
P7 -0.18372 -0.09413 0.67987
P8 -0.01777 0.32840 -0.23242
P9 0.20229 0.07877 -0.68067
P10 -0.06449 -0.27943 0.30379
P11 -0.17365 -0.04025 0.66850
P12 0.03729 0.25065 -0.30533
O1 0.08646 -0.15564 0.20298
O2 0.13268 -0.07829 -0.08589
O3 -0.07817 0.17275 -0.22543
O4 -0.11789 0.09751 0.09704
O5 -0.01839 -0.05423 -0.12212
O6 0.02567 -0.02107 0.00697
O7 -0.00560 0.00037 0.12260
O8 -0.02440 0.01331 -0.00649
O9 -0.00232 -0.48123 0.58011
O10 0.12584 -0.15112 -0.18320
O11 0.03441 0.46605 -0.59598
O12 -0.13955 0.16633 0.22820
O13 0.08271 -0.17091 0.23793
O14 0.13285 -0.06314 -0.08763
O15 -0.08306 0.16796 -0.22275
O16 -0.13138 0.05825 0.07237
O17 -0.00427 -0.02608 -0.12062
O18 0.01257 -0.02837 0.00219
O19 0.00348 0.02166 0.11922
O20 -0.02090 0.02269 -0.00140
O21 -0.04330 -0.48195 0.59846
O22 0.10211 -0.14055 -0.16098
O23 0.01149 0.47433 -0.60182
O24 -0.08972 0.14209 0.16545
O25 0.09204 -0.17379 0.21238
O26 0.11965 -0.11313 -0.10661
O27 -0.07413 0.16257 -0.20328
O28 -0.11862 0.12222 0.10985
O29 -0.00969 -0.02746 -0.12150
O30 0.03861 -0.00990 0.00651
O31 0.00786 0.02413 0.12385
O32 -0.03028 0.00690 -0.01006
O33 -0.04300 -0.47047 0.60248
O34 0.14190 -0.17218 -0.24504
O35 0.01683 0.46430 -0.57518
O36 -0.12928 0.16866 0.23237

strain xz +2%
stress 0.1784 0.0278 -0.7478 -0.5213 1.5888 -0.0895
ε∞ 2.633989 2.639227 2.658585 0.007255 0.012568 0.002923
K1 0.00912 0.01739 -0.00392
K2 -0.01870 -0.01307 0.02134
K3 0.01564 0.01269 -0.02611
K4 0.01746 0.01753 -0.02726
Tl1 0.01902 0.00955 -0.02198
Tl2 -0.01484 -0.01466 -0.00283
Tl3 -0.01018 -0.02181 -0.00066
Tl4 -0.02433 -0.01286 0.02229
Rb1 -0.01496 -0.02607 0.00445
Rb2 0.01911 0.02379 0.00079
Rb3 -0.02399 -0.01932 0.02837
Rb4 0.01234 0.03402 -0.00403
P1 0.21805 -0.11488 -0.06053
P2 -0.22892 -0.01915 0.63180
P3 -0.23868 0.15209 0.01999
P4 0.18985 0.01666 -0.65659
P5 0.22432 -0.17643 -0.00647
P6 -0.27463 -0.06466 0.64962
P7 -0.21575 0.13643 0.05533
P8 0.15727 0.04882 -0.65084
P9 0.22588 -0.14949 -0.01932
P10 -0.13271 -0.00019 0.65076
P11 -0.21251 0.13904 0.03269
P12 0.11421 0.00085 -0.64172
O1 0.02911 -0.08796 0.02062
O2 0.09537 -0.13129 -0.22008
O3 0.00801 0.08627 0.00850
O4 -0.09179 0.11275 0.20501
O5 0.02998 -0.00859 0.03910
O6 0.04284 0.00565 0.13125
O7 -0.00394 0.02754 -0.04616
O8 -0.01352 -0.01468 -0.13319
O9 0.10964 -0.00795 -0.00804
O10 0.47947 -0.12013 -0.60234
O11 -0.11463 -0.01350 0.04457
O12 -0.45161 0.12492 0.60858
O13 -0.00743 -0.09281 0.00178
O14 0.09054 -0.12155 -0.21528
O15 -0.01373 0.09403 -0.00932
O16 -0.10393 0.12881 0.23233
O17 0.00845 -0.02645 0.05596
O18 0.06538 0.01884 0.12947
O19 -0.01145 0.02471 -0.04196
O20 0.01145 0.00035 -0.13116
O21 0.11162 0.02810 -0.06307
O22 0.49873 -0.09022 -0.62579
O23 -0.11138 0.00429 0.01566
O24 -0.44310 0.08775 0.60581
O25 0.00547 -0.08836 0.00948
O26 0.08862 -0.12441 -0.20408
O27 -0.02457 0.07412 0.00141
O28 -0.10383 0.12417 0.21142
O29 0.00643 -0.02231 0.04838
O30 -0.02681 0.00490 0.12598
O31 -0.01836 0.01638 -0.03269
O32 0.04167 0.00072 -0.12706
O33 0.11333 0.02216 -0.05303
O34 0.43551 -0.12291 -0.60311
O35 -0.11358 -0.01404 0.03606
O36 -0.42999 0.12443 0.58981

strain xz -2%
stress -0.2285 -0.0536 0.6670 0.5184 -1.5736 0.1238
ε∞ 2.639824 2.645621 2.660223 0.009586 -0.000401 0.001869
K1 -0.00954 -0.01620 0.00463
K2 0.01822 0.01228 -0.02094
K3 -0.01440 -0.01219 0.02506
K4 -0.01661 -0.01592 0.02677
Tl1 -0.01778 -0.00798 0.02162
Tl2 0.01477 0.01293 0.00284
Tl3 0.01073 0.02032 0.00066
Tl4 0.02382 0.01261 -0.02197
Rb1 0.01678 0.02512 -0.00395
Rb2 -0.02056 -0.02262 0.00004
Rb3 0.02281 0.01887 -0.02869
Rb4 -0.01389 -0.03245 0.00363
P1 -0.22526 0.11406 0.04268
P2 0.18433 0.03738 -0.59254
P3 0.25128 -0.14691 -0.00115
P4 -0.14892 -0.03752 0.62447
P5 -0.23950 0.17432 -0.01772
P6 0.22788 0.08124 -0.61108
P7 0.22910 -0.13304 -0.03595
P8 -0.11801 -0.06683 0.61697
P9 -0.23889 0.14700 0.00443
P10 0.09388 0.02280 -0.61794
P11 0.22200 -0.13395 -0.01573
P12 -0.07600 -0.02072 0.60911
O1 -0.02752 0.09030 -0.02658
O2 -0.08917 0.12287 0.20979
O3 -0.01233 -0.09104 -0.00475
O4 0.08849 -0.10318 -0.19494
O5 -0.02767 0.01168 -0.03762
O6 -0.04139 -0.00216 -0.12980
O7 0.00027 -0.02921 0.04615
O8 0.01167 0.01159 0.13159
O9 -0.11526 0.00712 0.01256
O10 -0.44423 0.10881 0.55267
O11 0.11818 0.01353 -0.04598
O12 0.42134 -0.11319 -0.56456
O13 0.01571 0.09498 -0.00166
O14 -0.08605 0.11549 0.20658
O15 0.00897 -0.09678 0.01214
O16 0.09708 -0.12090 -0.21967
O17 -0.00459 0.02768 -0.05505
O18 -0.06609 -0.01518 -0.12808
O19 0.00707 -0.02936 0.04106
O20 -0.01005 -0.00261 0.12914
O21 -0.11510 -0.02876 0.06393
O22 -0.46160 0.07975 0.57284
O23 0.11457 -0.00508 -0.01908
O24 0.41392 -0.07934 -0.55975
O25 -0.00048 0.09301 -0.01425
O26 -0.08619 0.11123 0.19236
O27 0.01915 -0.07613 0.00127
O28 0.10107 -0.11445 -0.20092
O29 -0.00288 0.02607 -0.04772
O30 0.02836 -0.00167 -0.12596
O31 0.01531 -0.02272 0.03264
O32 -0.04228 -0.00498 0.12653
O33 -0.11644 -0.02205 0.05290
O34 -0.40817 0.11193 0.55992
O35 0.11713 0.01354 -0.03694
O36 0.40301 -0.11336 -0.54607

strain xy +2%
stress 0.1596 0.7972 -0.5251 0.0251 -0.1151 1.3420
ε∞ 2.637708 2.644748 2.662195 0.009140 0.007197 0.007740
K1 -0.01655 0.00178 0.01710
K2 0.01362 0.00577 -0.01007
K3 -0.01289 -0.01236 0.01390
K4 -0.01063 -0.00554 0.01435
Tl1 -0.00325 -0.00462 0.01063
Tl2 0.00325 0.00130 -0.02828
Tl3 0.00310 0.00537 -0.03099
Tl4 0.00139 0.00543 -0.00790
Rb1 0.02957 -0.00280 -0.03019
Rb2 -0.03358 0.00657 0.02585
Rb3 0.02406 0.01993 -0.01900
Rb4 -0.02683 0.00173 0.02981
P1 -0.40012 -0.41684 -0.14640
P2 -0.31132 0.09554 0.01638
P3 0.36261 0.44727 0.16831
P4 0.29111 -0.13399 -0.02553
P5 -0.32427 -0.43135 -0.18206
P6 -0.33564 0.08309 -0.00642
P7 0.32494 0.43424 0.14756
P8 0.29938 -0.11727 0.02577
P9 -0.42142 -0.42108 -0.16536
P10 -0.28047 0.13809 0.03753
P11 0.42844 0.42605 0.15074
P12 0.27818 -0.11617 -0.01909
O1 0.02003 -0.07601 -0.04508
O2 -0.03626 -0.22214 -0.12225
O3 0.00519 0.06790 0.04609
O4 0.04614 0.21666 0.11615
O5 0.35897 0.54754 -0.00715
O6 0.22018 0.15440 -0.00989
O7 -0.41835 -0.56825 0.02396
O8 -0.19179 -0.14572 0.01455
O9 -0.06273 -0.04017 -0.01055
O10 0.09008 -0.04438 -0.11218
O11 0.05457 0.05548 -0.01091
O12 -0.10704 0.05478 0.12679
O13 -0.01978 -0.06578 -0.05231
O14 -0.02775 -0.20584 -0.12594
O15 0.02298 0.07008 0.05201
O16 0.02887 0.22893 0.12488
O17 0.41488 0.56092 -0.02139
O18 0.25813 0.15837 -0.00427
O19 -0.39370 -0.55577 0.01979
O20 -0.21850 -0.15405 0.01849
O21 -0.05773 -0.06473 0.02040
O22 0.08713 -0.04504 -0.09520
O23 0.05218 0.03033 0.00715
O24 -0.05113 0.03213 0.08200
O25 0.01596 -0.05806 -0.05146
O26 -0.05177 -0.23792 -0.11732
O27 -0.03090 0.08286 0.03085
O28 0.05071 0.22888 0.11279
O29 0.39042 0.55151 -0.01017
O30 0.18680 0.14646 -0.02221
O31 -0.35294 -0.54577 0.01535
O32 -0.19349 -0.15217 0.01809
O33 -0.06090 -0.05721 0.01808
O34 0.10197 -0.04992 -0.12852
O35 0.06251 0.05018 -0.00283
O36 -0.07564 0.04140 0.11554

strain xy -2%
stress -0.1952 -0.8663 0.4998 -0.0267 0.0980 -1.3755
ε∞ 2.636007 2.640443 2.656207 0.007905 0.005086 -0.002886
K1 0.01779 -0.00114 -0.01628
K2 -0.01510 -0.00828 0.00889
K3 0.01567 0.01477 -0.01361
K4 0.01294 0.00902 -0.01326
Tl1 0.00542 0.00755 -0.00923
Tl2 -0.00470 -0.00166 0.02802
Tl3 -0.00380 -0.00613 0.03133
Tl4 -0.00316 -0.00681 0.00638
Rb1 -0.02944 0.00317 0.03055
Rb2 0.03395 -0.00686 -0.02465
Rb3 -0.02655 -0.02326 0.01714
Rb4 0.02724 -0.00130 -0.02990
P1 0.41839 0.46182 0.14047
P2 0.30624 -0.10330 -0.02093
P3 -0.37985 -0.48878 -0.16168
P4 -0.28270 0.14313 0.03274
P5 0.33916 0.47511 0.17464
P6 0.33340 -0.09069 -0.00060
P7 -0.33760 -0.47481 -0.14182
P8 -0.29388 0.12230 -0.01561
P9 0.43899 0.46797 0.15939
P10 0.27112 -0.14568 -0.04382
P11 -0.44855 -0.47032 -0.14388
P12 -0.27004 0.12339 0.02424
O1 -0.01452 0.07637 0.04147
O2 0.04709 0.22850 0.12319
O3 -0.00884 -0.07118 -0.04057
O4 -0.05473 -0.22330 -0.11708
O5 -0.38140 -0.59330 0.00603
O6 -0.22338 -0.15689 0.00738
O7 0.44672 0.61988 -0.02462
O8 0.19235 0.14813 -0.01247
O9 0.05925 0.03903 0.01271
O10 -0.09048 0.04595 0.11263
O11 -0.05375 -0.05348 0.00859
O12 0.10804 -0.05755 -0.12884
O13 0.02408 0.06548 0.05039
O14 0.03571 0.21424 0.12843
O15 -0.02630 -0.07076 -0.04804
O16 -0.03992 -0.23696 -0.12451
O17 -0.44276 -0.61239 0.02164
O18 -0.26479 -0.15932 0.00128
O19 0.41637 0.60131 -0.02074
O20 0.22546 0.15722 -0.01588
O21 0.05678 0.06235 -0.01889
O22 -0.08887 0.04537 0.09516
O23 -0.05099 -0.02844 -0.00989
O24 0.05235 -0.03348 -0.08462
O25 -0.00893 0.06048 0.04585
O26 0.06122 0.24143 0.11557
O27 0.02089 -0.08291 -0.02886
O28 -0.06072 -0.23468 -0.11167
O29 -0.41485 -0.59784 0.00874
O30 -0.18817 -0.14911 0.01900
O31 0.37408 0.58682 -0.01428
O32 0.19641 0.15468 -0.01572
O33 0.05996 0.05566 -0.01812
O34 -0.10363 0.05305 0.13069
O35 -0.06134 -0.05020 0.00400
O36 0.07674 -0.04337 -0.11650
```

For the strain xx, ε∞ xx has the slope (2.635701 − 2.637717)/0.02 = -0.1008. The slope of the inverse is −ε∞⁻¹ (slope) ε∞⁻¹. Here and for the indices, ε∞ is the unstrained one of the permittivity's run, from a mesh of 3×2×2, whose xx, yy, zz, yz, xz and xy are 2.6370, 2.6430, 2.6593, 0.0089, 0.0065, 0.0028. With the light's pairs xx, yy, zz, yz, xz and xy as rows and the strains as columns, and averaged over the symmetry, p with the atoms held is:

```
 0.014   0.120   0.099   0.010   0.021  -0.006
 0.098   0.003   0.087   0.019   0.023  -0.015
 0.091   0.109   0.030   0.005   0.006  -0.021
-0.010   0.003  -0.018  -0.052   0.008  -0.004
-0.010  -0.003  -0.029   0.010  -0.046  -0.007
 0.026   0.015   0.018  -0.001  -0.004  -0.038
```

The strain's forces shift the atoms by the inverse of the force constants times those forces, and the Raman tensors turn the shifts into a further change of ε∞, 4π/V times their product. That adds:

```
 0.232   0.081   0.114  -0.024  -0.009   0.019
 0.109   0.207   0.146  -0.002  -0.024   0.050
 0.133   0.117   0.207  -0.021  -0.033   0.021
 0.003   0.033   0.007   0.070  -0.027   0.011
 0.038   0.007   0.013  -0.030   0.049  -0.002
-0.024   0.006  -0.044   0.005  -0.002   0.032
```

So the whole tensor is:

```
 0.246   0.201   0.213  -0.013   0.012   0.013
 0.207   0.210   0.234   0.018  -0.001   0.035
 0.224   0.226   0.236  -0.017  -0.027   0.000
-0.008   0.036  -0.011   0.018  -0.018   0.007
 0.028   0.004  -0.015  -0.020   0.002  -0.010
 0.002   0.021  -0.027   0.004  -0.006  -0.006
```

The strain yy was repeated from a mesh of 4×3×3, which returned these values of ε∞ for its two senses:

```
2.628824 2.643024 2.651832 0.008666 0.006561 0.001706
2.645507 2.643478 2.667234 0.009126 0.006237 0.003854
```

Its largest entry is p₁₁ = 0.246. The tests of the frequencies move the ions' part by up to 0.0004, and the Raman tensors' error by up to 0.0017. That repeat moves its column by up to 0.0003. In quadrature, and rounded up, that is ±0.002. The cutoff and the size of the strains weren't tested.

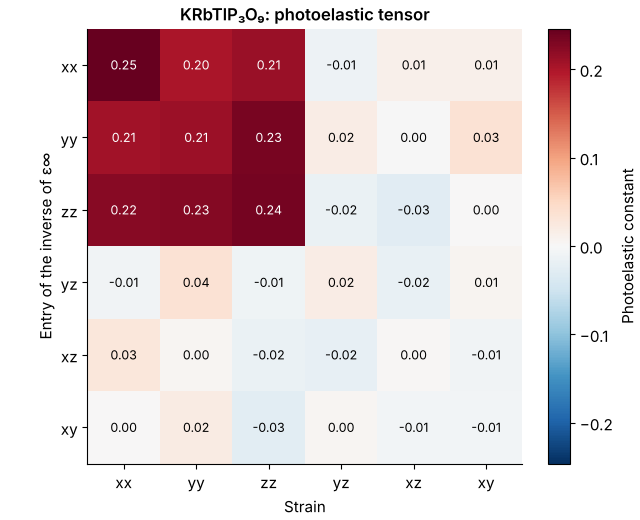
The photoelastic constants of ordering F1-1250 (P1), with the atoms free: the change of each entry of the inverse of ε∞ for each strain.

The same stresses and forces give the elastic constants in GPa, with the atoms free:

```
50.9  23.1  27.6  -8.0   9.8  -6.5
23.1  61.9  26.1  12.3  -1.9  -6.9
27.6  26.1  51.6   2.3   3.4   1.0
-8.0  12.3   2.3  20.8  -5.5   2.6
 9.8  -1.9   3.4  -5.5  16.3  -4.4
-6.5  -6.9   1.0   2.6  -4.4  17.6
```

Their inverse gives the strains for a pressure of 1 GPa as -1.2338, -0.9289, -0.8670, 0.4613, 0.7873, -0.6398%. Through p, ε∞ then changes by 0.04728, 0.04668 and 0.05096 along x, y and z, and over 2n that is 0.01456, 0.01436 and 0.01562 in the index for each GPa.

Sound bends light in proportion to n⁶p²/ρv³. The density ρ is 4042 kg/m³, and the speed v of a compression along each axis, taken as √(C/ρ) with that axis's own constant, is 3547, 3914 and 3572 m/s. With the light's polarisation as rows and the sound's direction as columns, the figures in 10⁻¹⁵ s³/kg are:

```
6.15  3.05  4.53
4.37  3.37  5.47
5.23  3.96  5.70
```

That leaves out the coupling to shear waves along an axis of low symmetry.

The error bars are numerical, and rounded up. They leave out the functional's own error, which is usually the larger, and all effects of temperature.

These are this log's own runs. The modes and the unstrained crystal's tensors are from those of the earlier logs, whose wall times name their builds.

```
Our DFT code, r²SCAN+rVV10, the stress and forces of a strained cell: 60 atoms (P1 at rest), 4×3×3 k-points, 500 eV, 26 s (median of 12 runs) on one NVIDIA H100 GPU
Our DFT code, r²SCAN, ε∞ of a strained cell: 60 atoms (P1 at rest), 3×2×2 k-points, 500 eV, 87 s (median of 12 runs) on one NVIDIA H100 GPU; the unmoved cell's ε∞ took 5 s, but in a newer build
Our DFT code, r²SCAN, ε∞ of a strained cell, from a finer mesh: 60 atoms (P1 at rest), 4×3×3 k-points, 500 eV, 3.4 min (median of 2 runs) on one NVIDIA H100 GPU
```
